# The orderings of CaCu5P4O16 on framework F1

The nominal charges in CaCu5P4O16 are Ca +2, Cu +2, P +5 and O -2. This lists ways in which its elements can be arranged on one framework, each relaxed, atoms and cell together. These energies come from a learned interatomic potential, not from DFT, and are for static structures at zero pressure.

Framework F1 was taken from state S1. In its cell of 52 atoms, Ca and Cu share sites, which gives 66 arrangements. With the shared sites taken as alike it has space group P21/c, and 8 symmetry operations map the cell on itself. Symmetry leaves 12 distinct ones, and all were relaxed.

The mean cell, in Å and degrees: a 7.943, b 8.165, c 10.543, α 73.4, β 73.9, γ 105.2
Its other atoms, in fractional coordinates:
P 0.516 0.671 0.817
P 0.916 0.262 0.321
P 0.984 0.830 0.181
P 0.585 0.240 0.683
P 0.019 0.171 0.816
P 0.413 0.759 0.321
P 0.484 0.331 0.181
P 0.084 0.737 0.681
O 0.622 0.811 0.666
O 0.962 0.274 0.169
O 0.877 0.692 0.332
O 0.538 0.226 0.835
O 0.404 0.745 0.917
O 0.929 0.089 0.419
O 0.095 0.754 0.082
O 0.569 0.412 0.585
O 0.874 0.998 0.820
O 0.053 0.434 0.324
O 0.790 0.253 0.616
O 0.346 0.387 0.116
O 0.711 0.250 0.386
O 0.155 0.112 0.882
O 0.448 0.067 0.679
O 0.628 0.505 0.176
O 0.125 0.309 0.665
O 0.460 0.772 0.169
O 0.379 0.193 0.332
O 0.035 0.722 0.834
O 0.909 0.247 0.916
O 0.427 0.587 0.419
O 0.594 0.255 0.082
O 0.072 0.912 0.584
O 0.374 0.498 0.820
O 0.549 0.931 0.325
O 0.288 0.748 0.617
O 0.847 0.887 0.115
O 0.208 0.747 0.386
O 0.654 0.614 0.882
O 0.947 0.568 0.675
O 0.127 0.003 0.177
The shared sites:
1 0.242 0.591 0.125
2 0.883 0.037 0.624
3 0.257 0.908 0.876
4 0.616 0.464 0.376
5 0.000 0.499 0.501
6 0.752 0.750 0.998
7 0.742 0.090 0.125
8 0.383 0.536 0.624
9 0.758 0.409 0.874
10 0.118 0.964 0.376
11 0.501 0.998 0.502
12 0.251 0.250 0.998

Each line gives the elements on the shared sites in that order, the space group before relaxing if it isn't P1, the number of arrangements that symmetry makes the same as this one, the relaxed volume in Å³/atom, and the energy in meV per atom above the lowest state of CaCu5P4O16 that the search found. 

Cu Cu Ca Cu Cu Ca Cu Cu Cu Cu Cu Cu, ×8, 11.21, +12.2
Ca Cu Cu Cu Cu Cu Ca Cu Cu Cu Cu Cu, ×4, 11.24, +19.8
Cu Cu Cu Cu Cu Ca Ca Cu Cu Cu Cu Cu, ×8, 11.26, +22.4
Cu Cu Cu Cu Ca Ca Cu Cu Cu Cu Cu Cu, Cc, ×4, 11.26, +6.0
Ca Cu Ca Cu Cu Cu Cu Cu Cu Cu Cu Cu, P-1, ×4, 11.27, +23.7
Cu Cu Ca Cu Cu Cu Ca Cu Cu Cu Cu Cu, P-1, ×4, 11.29, +18.5
Cu Cu Ca Cu Ca Cu Cu Cu Cu Cu Cu Cu, ×8, 11.22, +17.7
Cu Cu Cu Ca Cu Cu Ca Cu Cu Cu Cu Cu, Cc, ×4, 11.29, +16.6
Cu Cu Cu Cu Ca Cu Cu Cu Cu Cu Ca Cu, P-1, ×2, 11.12, 0.0
Cu Cu Ca Ca Cu Cu Cu Cu Cu Cu Cu Cu, ×8, 11.23, +20.5
Ca Cu Cu Ca Cu Cu Cu Cu Cu Cu Cu Cu, Cc, ×4, 11.31, +17.9
Cu Cu Cu Ca Cu Ca Cu Cu Cu Cu Cu Cu, ×8, 11.19, +21.7

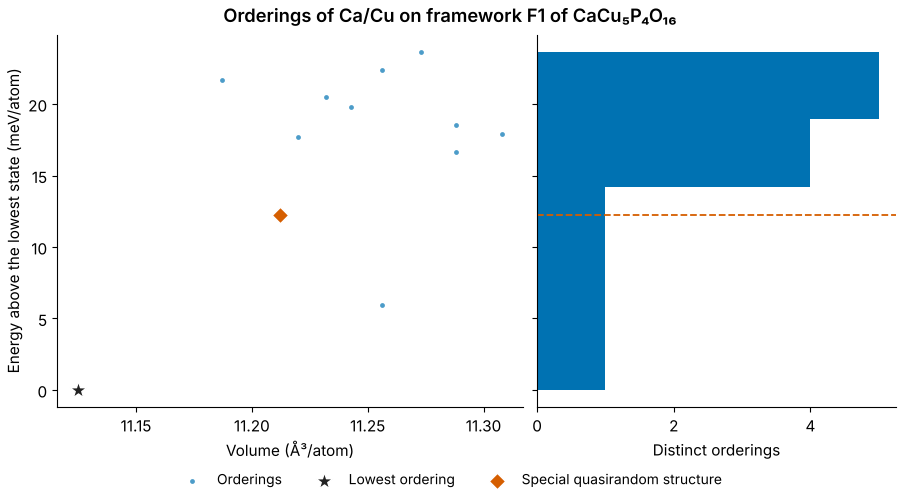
The 12 distinct orderings of Ca/Cu in the 52-atom cell of framework F1 lie from 0.0 to +23.7 meV/atom once relaxed. The special quasirandom structure lies at +12.2. The mean over all arrangements is +17.7.
